# Isotope shifts of the vibrations: Sn2B2OF8, polymorph S4

The nominal charges in Sn2B2OF8 are Sn +2, B +3, O -2 and F -1.

The state of this polymorph that was run is S8.

The modes are from r²SCAN+rVV10, in our DFT code.

Changing an isotope changes the masses and leaves the force constants alone, so the shifts show which atoms each line belongs to. The dynamical matrix was built again from the force constants that were calculated for the vibrations at Γ, with each of the elements below in turn given another mass, and modes were paired by the overlap of their eigenvectors. A star marks a pair whose squared overlap is under 0.7, where the new mass mixes neighbouring modes and the shift means little. The masses are physical constants.

| Element | Usual mass (amu) | Substituted mass (amu) |
| --- | --- | --- |
| B | 10.810 | 10.013 |
| O | 15.999 | 17.999 |
| Sn | 118.710 | 123.905 |

| cm⁻¹ | Symmetry | B's share (%), and shift with ¹⁰B (cm⁻¹) | O's share (%), and shift with ¹⁸O (cm⁻¹) | Sn's share (%), and shift with ¹²⁴Sn (cm⁻¹) |
| --- | --- | --- | --- | --- |
| 32.2 | A | 2, 0.02 | 2, -0.04 | 79, -0.54 |
| 44.3 | A | 2, 0.03 | 0, 0.00 | 69, -0.66 |
| 58.1 | A | 4, 0.09 | 3, -0.12 | 64, -0.83 |
| 61.2 | A | 3, 0.07 | 2, -0.07 | 72, -0.92 |
| 65.8 | A | 6, 0.16 | 3, -0.13 | 47, -0.69 |
| 70.7 | A | 4, 0.12 | 2, -0.10 | 57, -0.86 |
| 74.9 | A | 7, 0.19 | 2, -0.10 | 32, -0.50 |
| 81.5 | A | 6, 0.17 | 0, -0.01 | 11, -0.23 |
| 82.3 | A | 5, 0.15 | 3, -0.15 | 47, -0.82 |
| 84.8 | A | 4, 0.12 | 4, -0.19 | 30, -0.50 |
| 90.1 | A | 2, 0.08 | 3, -0.20 | 66, -1.28 |
| 98.4 | A | 3, 0.11 | 2, -0.12 | 33, -0.70 |
| 101.7 | A | 3, 0.13 | 5, -0.31 | 37, -0.78 |
| 109.0 | A | 1, 0.05 | 16, -1.14 | 13, -0.25 |
| 109.4 | A | 3, 0.13 | 10, -0.63 | 37, -0.91 |
| 114.2 | A | 2, 0.09 | 4, -0.27 | 20, -0.49 |
| 119.5 | A | 2, 0.10 | 1, -0.06 | 10, -0.25 |
| 124.0 | A | 2, 0.11 | 1, -0.07 | 20, -0.50 |
| 127.9 | A | 2, 0.09 | 9, -0.71 | 11, -0.31 |
| 135.7 | A | 7, 0.33 | 4, -0.32 | 8, -0.23 |
| 138.3 | A | 2, 0.10 | 7, -0.51 | 7, -0.20 |
| 142.7 | A | 2, 0.09 | 3, -0.29 | 34, -1.02 |
| 148.8 | A | 4, 0.21 | 6, -0.49 | 13, -0.40 |
| 169.9 | A | 1, 0.09 | 1, -0.08 | 65, -2.51 |
| 172.2 | A | 2, 0.10 | 5, -0.50 | 15, -0.45 |
| 177.6 | A | 5, 0.36 | 4, -0.47 | 16, -0.57 |
| 187.3 | A | 1, 0.08 | 5, -0.50 | 9, -0.38 |
| 188.7 | A | 2, 0.15 | 8, -0.96 | 18, -0.59 |
| 203.2 | A | 2, 0.12 | 4, -0.53 | 2, -0.09 |
| 211.6 | A | 2, 0.13 | 3, -0.36 | 18, -0.82 |
| 221.5 | A | 1, 0.09 | 3, -0.38 | 22, -0.99 |
| 241.7 | A | 1, 0.07 | 1, -0.12 | 4, -0.22 |
| 249.4 | A | 2, 0.14 | 1, -0.12 | 8, -0.41 |
| 293.1 | A | 3, 0.29 | 0, -0.01 | 1, -0.05 |
| 295.8 | A | 2, 0.26 | 0, -0.08 | 1, -0.04 |
| 300.1 | A | 3, 0.32 | 1, -0.10 | 1, -0.03 |
| 306.1 | A | 3, 0.38 | 0, -0.08 | 1, -0.04 |
| 312.7 | A | 3, 0.35 | 0, -0.06 | 0, -0.02 |
| 314.8 | A | 3, 0.32 | 0, -0.02 | 1, -0.07 |
| 318.3 | A | 2, 0.26 | 0, -0.03 | 1, -0.04 |
| 329.0 | A | 1, 0.11 | 0, -0.04 | 4, -0.28 |
| 346.4 | A | 0, 0.05 | 0, -0.09 | 5, -0.38 |
| 353.5 | A | 0, 0.05 | 0, -0.06 | 4, -0.33 |
| 369.4 | A | 1, 0.08 | 1, -0.39 | 6, -0.48 |
| 380.4 | A | 1, 0.11 | 23, -5.32 | 1, -0.04 |
| 384.1 | A | 1, 0.10 | 24, -5.57 | 0, 0.00 |
| 411.7 | A | 3, 0.41 | 3, -0.64 | 11, -0.93 |
| 448.2 | A | 6, 0.93 | 11, -3.18 | 1, -0.08 |
| 453.9 | A | 5, 0.88 | 11, -3.10 | 1, -0.07 |
| 480.2 | A | 10, 1.72 | 2, -0.69 | 0, -0.01 |
| 483.3 | A | 9, 1.55 | 2, -0.51 | 0, -0.01 |
| 487.7 | A | 8, 1.40 | 1, -0.15 | 0, -0.01 |
| 490.8 | A | 7, 1.32 | 1, -0.20 | 0, -0.02 |
| 542.7 | A | 4, 0.73 | 34, -9.97 | 0, 0.00 |
| 543.8 | A | 4, 0.77 | 34, -10.16 | 0, -0.01 |
| 575.7 | A | 18, 3.76 | 16, -5.74 | 0, -0.02 |
| 580.5 | A | 15, 3.27 | 17, -6.15 | 0, -0.01 |
| 624.3 | A | 6, 1.35 | 27, -10.83 | 0, -0.03 |
| 626.7 | A | 7, 1.53 | 27, -10.67 | 0, -0.03 |
| 734.0 | A | 3, 0.86 | 37, -13.85 | 0, -0.01 |
| 737.6 | A | 3, 0.82 | 36, -13.70 | 0, -0.01 |
| 800.4 | A | 29, 8.61 | 13, -6.54 | 0, -0.01 |
| 819.0 | A | 24, 7.15 | 19, -9.62 | 0, -0.01 |
| 920.0 | A | 80, 29.05 | 2, -1.03 | 0, -0.02 |
| 930.1 | A | 79, 28.94 | 3, -1.74 | 0, -0.01 |
| 985.0 | A | 80, 31.06 | 1, -0.31 | 0, -0.02 |
| 990.5 | A | 79, 30.74 | 2, -1.60 | 0, -0.02 |
| 1033.2 | A | 79, 33.24 | 4, -0.41 | 0, -0.02 |
| 1037.0 | A | 72, 23.45* | 15, -24.96* | 0, -0.03 |
| 1043.6 | A | 74, 30.55* | 11, -3.50* | 0, -0.02 |
| 1046.3 | A | 74, 32.79 | 12, -4.67* | 0, -0.02 |
| 1054.5 | A | 69, 30.83 | 21, -6.93* | 0, -0.03 |
| 1081.6 | A | 58, 25.74 | 38, -18.16 | 0, -0.04 |
| 1106.7 | A | 80, 34.99 | 7, -3.41 | 0, -0.03 |
| 1140.4 | A | 78, 35.17 | 8, -4.18 | 0, -0.02 |

For a small change of mass, or a mode that the element dominates, and unless the mode mixes with a near one of its own symmetry, a shift is close to ω[√(1 − s(1 − m/m′)) − 1], where m and m′ are the two masses and s is the element's share of the kinetic energy. That is exact for a diatomic molecule, and for any mode to first order in the change of mass. For the mode at 1140 cm⁻¹ (A) with ¹⁰B that is 1140.4 × [√(1 − 0.781 × -0.0796) − 1] = 34.90 cm⁻¹, against 35.17 from the whole matrix. The shifts are harmonic, and leave out the change of volume and the disorder of a mixture of isotopes.

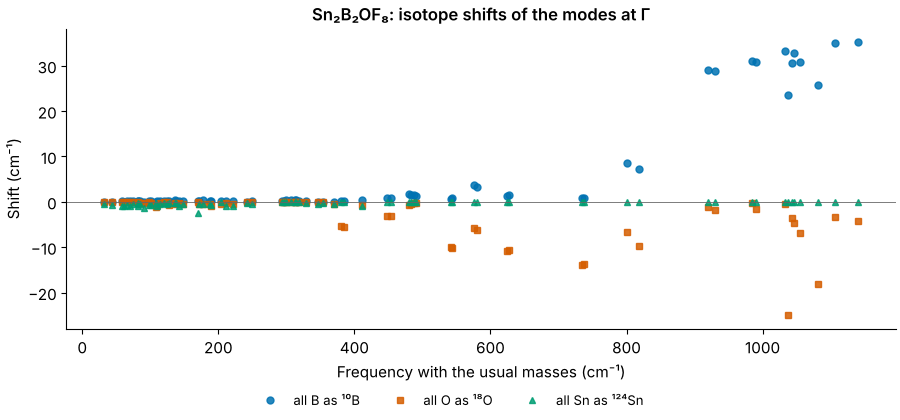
How far each real mode at Γ of polymorph S4 of Sn2B2OF8 moves when all atoms of one element are given another isotope's mass.
